# Raman spectrum: Mn3VSb3O13, polymorph F3

The nominal charges in Mn3VSb3O13 are Mn +2, V +5, Sb +5 and O -2.

The state of this polymorph that was run is F3-1.

## The Raman tensors

A vibration scatters light if it changes the polarisability. The modes are from r²SCAN+rVV10 with a Hubbard U of 4.57 eV on Mn and 5.28 eV on V. Each allowed mode was frozen in, by 0.03 Å for the atom that moves most and in both senses, and ε∞ was calculated for both in HSE06, in our DFT code, on a mesh of 3×3×2 k-points. The slope of the polarisability is V/4π times that of ε∞, and was averaged over the symmetry. This took the place of third-order perturbation theory, which was used only without spin.

The log of the vibrations tells of the spins and the U.

Our DFT code returned these values of ε∞, as xx, yy, zz, yz, xz and xy, with the normal coordinate Q in Å √amu:

| cm⁻¹ | Symmetry | Q | At +Q | At −Q |
| --- | --- | --- | --- | --- |
| 93.6 | A | 0.5343 | 4.287776 4.159106 4.221854 0.075858 -0.112874 0.000016 | 4.295398 4.170507 4.236313 0.081544 -0.122271 0.002503 |
| 112.7 | A | 0.4664 | 4.290347 4.167077 4.230030 0.079840 -0.114505 0.005313 | 4.293692 4.162933 4.228275 0.077689 -0.120724 -0.002630 |
| 120.2 | A | 0.6144 | 4.292382 4.169506 4.235127 0.081282 -0.113671 -0.006190 | 4.291226 4.161339 4.223148 0.076087 -0.121549 0.008306 |
| 140.0 | A | 0.3369 | 4.296583 4.168493 4.233144 0.078489 -0.117862 0.004614 | 4.286891 4.161092 4.224490 0.078982 -0.117323 -0.001786 |
| 151.3 | A | 0.3876 | 4.290498 4.166649 4.232111 0.077530 -0.110693 0.000626 | 4.293127 4.163247 4.225991 0.079947 -0.124258 0.002086 |
| 157.0 | A | 0.3516 | 4.293673 4.163839 4.233926 0.082897 -0.115123 0.000072 | 4.289842 4.165732 4.223920 0.074721 -0.120082 0.002673 |
| 166.9 | A | 0.4735 | 4.290631 4.165902 4.231256 0.081221 -0.114679 0.000817 | 4.293402 4.164335 4.227850 0.076397 -0.120424 0.001776 |
| 183.3 | A | 0.3138 | 4.295290 4.166977 4.233657 0.078867 -0.113604 0.001095 | 4.289326 4.163446 4.225212 0.078606 -0.121419 0.001805 |
| 187.7 | A | 0.2792 | 4.289802 4.164469 4.225325 0.078135 -0.115061 0.000380 | 4.294186 4.165653 4.232926 0.079255 -0.120316 0.002396 |
| 196.3 | A | 0.3838 | 4.286294 4.164159 4.232498 0.077951 -0.121126 0.000899 | 4.297298 4.165785 4.225887 0.079158 -0.113848 0.001845 |
| 203.1 | A | 0.3982 | 4.294271 4.165896 4.227871 0.082883 -0.121947 0.003306 | 4.290395 4.164948 4.231148 0.074592 -0.113394 -0.000559 |
| 209.8 | A | 0.3776 | 4.290687 4.168333 4.229243 0.076578 -0.128860 0.005754 | 4.294336 4.162400 4.230246 0.080780 -0.106346 -0.002521 |
| 216.5 | A | 0.4950 | 4.289149 4.169919 4.236148 0.082081 -0.120330 0.002750 | 4.295738 4.161741 4.222912 0.075311 -0.114486 -0.000518 |
| 227.2 | A | 0.3995 | 4.292428 4.161892 4.224630 0.078007 -0.117728 -0.005246 | 4.291581 4.168365 4.233946 0.079261 -0.117690 0.007872 |
| 228.0 | A | 0.4666 | 4.285735 4.164164 4.222297 0.077835 -0.127628 -0.004391 | 4.299801 4.168156 4.237823 0.079640 -0.106942 0.007863 |
| 238.6 | A | 0.2706 | 4.295387 4.158742 4.220959 0.078319 -0.110971 -0.000301 | 4.289108 4.171882 4.237155 0.079129 -0.124388 0.003171 |
| 268.4 | A | 0.2710 | 4.295924 4.168680 4.233287 0.080269 -0.117749 0.002828 | 4.288268 4.161766 4.225749 0.077247 -0.117602 -0.000128 |
| 273.7 | A | 0.2889 | 4.283175 4.154237 4.223004 0.077697 -0.114131 0.006731 | 4.301759 4.176945 4.235441 0.079729 -0.121169 -0.003746 |
| 281.2 | A | 0.2831 | 4.285472 4.153257 4.232138 0.074918 -0.114048 0.005634 | 4.298890 4.177892 4.226582 0.082619 -0.120979 -0.002977 |
| 287.5 | A | 0.3665 | 4.280843 4.168740 4.230372 0.078948 -0.122518 -0.000908 | 4.306006 4.163226 4.229441 0.078617 -0.113169 0.003450 |
| 290.3 | A | 0.2517 | 4.286952 4.156664 4.231414 0.078129 -0.119636 0.001857 | 4.297690 4.174283 4.226941 0.079336 -0.115744 0.000764 |
| 299.3 | A | 0.2943 | 4.295328 4.161042 4.219959 0.074910 -0.119986 0.004531 | 4.289504 4.169893 4.239037 0.082376 -0.115332 -0.001726 |
| 300.1 | A | 0.3505 | 4.306680 4.174707 4.237793 0.080232 -0.112569 0.003363 | 4.279200 4.158020 4.222470 0.077145 -0.122450 -0.000248 |
| 320.8 | A | 0.2624 | 4.293581 4.169941 4.229343 0.083620 -0.110010 -0.003314 | 4.290959 4.161511 4.229179 0.073932 -0.124736 0.005592 |
| 323.5 | A | 0.3617 | 4.298326 4.173214 4.227046 0.064285 -0.116953 0.006768 | 4.288188 4.159327 4.233111 0.092970 -0.118885 -0.004100 |
| 327.4 | A | 0.3363 | 4.297229 4.167612 4.225653 0.080009 -0.124299 -0.003288 | 4.289059 4.164857 4.234916 0.077651 -0.110573 0.006372 |
| 340.9 | A | 0.3037 | 4.283979 4.154880 4.216046 0.078594 -0.116965 -0.000489 | 4.301810 4.177120 4.243659 0.078719 -0.118431 0.003517 |
| 356.1 | A | 0.2496 | 4.287737 4.164082 4.231270 0.077281 -0.122524 0.005061 | 4.296916 4.166785 4.228188 0.080203 -0.112644 -0.002418 |
| 363.0 | A | 0.3157 | 4.308132 4.177977 4.236461 0.080563 -0.117414 0.000045 | 4.277987 4.154773 4.223805 0.076799 -0.118153 0.002541 |
| 385.3 | A | 0.2266 | 4.281998 4.162799 4.233347 0.078511 -0.103395 -0.000979 | 4.300980 4.168220 4.224577 0.078019 -0.132388 0.003407 |
| 392.0 | A | 0.2178 | 4.296877 4.174058 4.236448 0.081832 -0.113511 -0.005853 | 4.287166 4.156636 4.221881 0.075357 -0.122000 0.008735 |
| 406.8 | A | 0.2312 | 4.290088 4.159077 4.239012 0.081523 -0.121251 0.004575 | 4.294699 4.172222 4.220100 0.076082 -0.114041 -0.001537 |
| 410.2 | A | 0.2598 | 4.297142 4.164186 4.226344 0.077796 -0.106301 0.003553 | 4.288416 4.167501 4.232891 0.079191 -0.129133 -0.000938 |
| 438.7 | A | 0.2503 | 4.300852 4.178275 4.241257 0.080962 -0.110607 0.014151 | 4.283007 4.151976 4.216488 0.076446 -0.124527 -0.010641 |
| 443.3 | A | 0.2011 | 4.292657 4.166930 4.229216 0.075885 -0.123343 0.001040 | 4.291571 4.163555 4.228748 0.081389 -0.111943 0.001486 |
| 455.1 | A | 0.1728 | 4.282603 4.160726 4.219190 0.072514 -0.114573 0.000063 | 4.301415 4.170037 4.239476 0.085169 -0.120507 0.002613 |
| 473.1 | A | 0.2172 | 4.295851 4.179223 4.238520 0.081484 -0.120029 0.002994 | 4.287833 4.151174 4.219594 0.076157 -0.115190 -0.000194 |
| 487.8 | A | 0.2411 | 4.296241 4.174004 4.230511 0.086716 -0.114254 -0.001682 | 4.287641 4.156830 4.227949 0.071250 -0.120959 0.004245 |
| 506.7 | A | 0.2430 | 4.300651 4.174957 4.228913 0.076130 -0.120566 0.006846 | 4.283867 4.156740 4.229109 0.081394 -0.114535 -0.004474 |
| 520.0 | A | 0.2021 | 4.307205 4.179321 4.244412 0.080536 -0.114010 -0.003324 | 4.277048 4.151855 4.214086 0.076829 -0.121177 0.005280 |
| 525.2 | A | 0.2086 | 4.291975 4.157384 4.227589 0.075886 -0.116239 0.000542 | 4.291048 4.173081 4.229914 0.081372 -0.119417 0.001712 |
| 532.9 | A | 0.2556 | 4.301868 4.170094 4.228386 0.071529 -0.118692 0.002762 | 4.282412 4.161943 4.231022 0.086617 -0.116257 0.000160 |
| 536.9 | A | 0.2485 | 4.283328 4.154487 4.219621 0.069691 -0.111785 0.000147 | 4.301911 4.178198 4.240213 0.088541 -0.123292 0.002039 |
| 546.1 | A | 0.1962 | 4.313144 4.188137 4.246471 0.082252 -0.114792 -0.001571 | 4.271147 4.144154 4.212599 0.075576 -0.119867 0.003687 |
| 572.7 | A | 0.2689 | 4.286308 4.162029 4.210017 0.068570 -0.116191 -0.006594 | 4.301347 4.172056 4.250858 0.089179 -0.118272 0.008365 |
| 579.6 | A | 0.1825 | 4.274323 4.147342 4.210428 0.079446 -0.129694 -0.006107 | 4.309459 4.183763 4.248379 0.078518 -0.105415 0.008818 |
| 602.8 | A | 0.2107 | 4.279416 4.157493 4.221041 0.081015 -0.118639 -0.001481 | 4.306439 4.174864 4.240254 0.077038 -0.116589 0.004668 |
| 619.9 | A | 0.2456 | 4.314104 4.178621 4.233632 0.077984 -0.125839 0.005021 | 4.272457 4.156494 4.226629 0.079480 -0.110285 -0.000850 |
| 632.3 | A | 0.2746 | 4.295924 4.153547 4.222731 0.074807 -0.114225 0.001490 | 4.289947 4.181267 4.241718 0.083962 -0.122369 0.000782 |
| 647.8 | A | 0.2000 | 4.285296 4.159637 4.215058 0.078240 -0.116723 0.002669 | 4.299166 4.172175 4.244946 0.079630 -0.118230 -0.000041 |
| 672.1 | A | 0.1690 | 4.294855 4.177283 4.241341 0.082445 -0.117329 -0.000005 | 4.289034 4.153989 4.216568 0.075204 -0.117959 0.002506 |
| 689.5 | A | 0.1799 | 4.262842 4.140707 4.199120 0.076642 -0.121672 -0.008024 | 4.324775 4.191408 4.261520 0.081496 -0.112410 0.012256 |
| 705.1 | A | 0.1824 | 4.303876 4.161537 4.231488 0.079416 -0.123003 0.005041 | 4.282190 4.171056 4.228499 0.077624 -0.112391 -0.002392 |
| 716.7 | A | 0.2142 | 4.279373 4.148199 4.214615 0.076305 -0.114839 -0.009684 | 4.309352 4.185404 4.248095 0.081090 -0.121667 0.014184 |
| 748.5 | A | 0.2298 | 4.274669 4.136650 4.224441 0.085876 -0.102494 0.013376 | 4.320235 4.199091 4.245509 0.072469 -0.132824 -0.008575 |
| 774.7 | A | 0.1482 | 4.276900 4.161067 4.218497 0.075836 -0.125060 -0.002476 | 4.309339 4.170906 4.241861 0.082293 -0.109577 0.005344 |
| 871.4 | A | 0.1377 | 4.316263 4.195518 4.250009 0.075986 -0.132083 0.006511 | 4.270945 4.135842 4.210103 0.080769 -0.104583 -0.002538 |

The mean of a mode's two senses misses the relaxed cell's ε∞ by up to 0.037, mostly because these runs sample the k-points differently. What the two senses share cancels in their difference.

So the Raman tensors, in Å²/√amu, are as follows, with one for each partner of a degenerate mode.

| cm⁻¹ | Symmetry | xx | yy | zz | yz | xz | xy |
| --- | --- | --- | --- | --- | --- | --- | --- |
| 93.6 | A | -0.134 | -0.201 | -0.255 | -0.100 | 0.166 | -0.044 |
| 112.7 | A | -0.068 | 0.084 | 0.035 | 0.043 | 0.126 | 0.160 |
| 120.2 | A | 0.018 | 0.125 | 0.184 | 0.080 | 0.121 | -0.222 |
| 140.0 | A | 0.271 | 0.207 | 0.242 | -0.014 | -0.015 | 0.179 |
| 151.3 | A | -0.064 | 0.083 | 0.149 | -0.059 | 0.330 | -0.035 |
| 157.0 | A | 0.103 | -0.051 | 0.268 | 0.219 | 0.133 | -0.070 |
| 166.9 | A | -0.055 | 0.031 | 0.068 | 0.096 | 0.114 | -0.019 |
| 183.3 | A | 0.179 | 0.106 | 0.253 | 0.008 | 0.235 | -0.021 |
| 187.7 | A | -0.148 | -0.040 | -0.256 | -0.038 | 0.177 | -0.068 |
| 196.3 | A | -0.270 | -0.040 | 0.162 | -0.030 | -0.179 | -0.023 |
| 203.1 | A | 0.092 | 0.022 | -0.078 | 0.196 | -0.202 | 0.091 |
| 209.8 | A | -0.091 | 0.148 | -0.025 | -0.105 | -0.562 | 0.206 |
| 216.5 | A | -0.125 | 0.156 | 0.252 | 0.129 | -0.111 | 0.062 |
| 227.2 | A | 0.020 | -0.153 | -0.220 | -0.030 | -0.001 | -0.309 |
| 228.0 | A | -0.284 | -0.081 | -0.313 | -0.037 | -0.418 | -0.247 |
| 238.6 | A | 0.219 | -0.457 | -0.564 | -0.028 | 0.467 | -0.121 |
| 268.4 | A | 0.266 | 0.240 | 0.262 | 0.105 | -0.005 | 0.103 |
| 273.7 | A | -0.606 | -0.740 | -0.406 | -0.066 | 0.229 | 0.342 |
| 281.2 | A | -0.446 | -0.820 | 0.185 | -0.256 | 0.231 | 0.287 |
| 287.5 | A | -0.647 | 0.142 | 0.024 | 0.008 | -0.240 | -0.112 |
| 290.3 | A | -0.402 | -0.659 | 0.167 | -0.045 | -0.146 | 0.041 |
| 299.3 | A | 0.186 | -0.283 | -0.611 | -0.239 | -0.149 | 0.200 |
| 300.1 | A | 0.739 | 0.449 | 0.412 | 0.083 | 0.266 | 0.097 |
| 320.8 | A | 0.094 | 0.303 | 0.006 | 0.348 | 0.529 | -0.320 |
| 323.5 | A | 0.264 | 0.362 | -0.158 | -0.747 | 0.050 | 0.283 |
| 327.4 | A | 0.229 | 0.077 | -0.259 | 0.066 | -0.384 | -0.271 |
| 340.9 | A | -0.553 | -0.690 | -0.857 | -0.004 | 0.046 | -0.124 |
| 356.1 | A | -0.346 | -0.102 | 0.116 | -0.110 | -0.373 | 0.282 |
| 363.0 | A | 0.899 | 0.692 | 0.378 | 0.112 | 0.022 | -0.074 |
| 385.3 | A | -0.789 | -0.225 | 0.365 | 0.020 | 1.206 | -0.182 |
| 392.0 | A | 0.420 | 0.753 | 0.630 | 0.280 | 0.367 | -0.631 |
| 406.8 | A | -0.188 | -0.536 | 0.771 | 0.222 | -0.294 | 0.249 |
| 410.2 | A | 0.316 | -0.120 | -0.237 | -0.051 | 0.828 | 0.163 |
| 438.7 | A | 0.672 | 0.990 | 0.932 | 0.170 | 0.524 | 0.933 |
| 443.3 | A | 0.051 | 0.158 | 0.022 | -0.258 | -0.534 | -0.021 |
| 455.1 | A | -1.026 | -0.508 | -1.106 | -0.690 | 0.324 | -0.139 |
| 473.1 | A | 0.348 | 1.217 | 0.821 | 0.231 | -0.210 | 0.138 |
| 487.8 | A | 0.336 | 0.671 | 0.100 | 0.604 | 0.262 | -0.232 |
| 506.7 | A | 0.651 | 0.706 | -0.008 | -0.204 | -0.234 | 0.439 |
| 520.0 | A | 1.406 | 1.280 | 1.413 | 0.173 | 0.334 | -0.401 |
| 525.2 | A | 0.042 | -0.709 | -0.105 | -0.248 | 0.144 | -0.053 |
| 532.9 | A | 0.717 | 0.300 | -0.097 | -0.556 | -0.090 | 0.096 |
| 536.9 | A | -0.704 | -0.899 | -0.780 | -0.714 | 0.436 | -0.072 |
| 546.1 | A | 2.016 | 2.112 | 1.626 | 0.321 | 0.244 | -0.252 |
| 572.7 | A | -0.527 | -0.351 | -1.431 | -0.722 | 0.073 | -0.524 |
| 579.6 | A | -1.813 | -1.879 | -1.958 | 0.048 | -1.253 | -0.770 |
| 602.8 | A | -1.208 | -0.777 | -0.859 | 0.178 | -0.092 | -0.275 |
| 619.9 | A | 1.597 | 0.849 | 0.269 | -0.057 | -0.596 | 0.225 |
| 632.3 | A | 0.205 | -0.951 | -0.651 | -0.314 | 0.279 | 0.024 |
| 647.8 | A | -0.653 | -0.590 | -1.407 | -0.065 | 0.071 | 0.128 |
| 672.1 | A | 0.324 | 1.299 | 1.381 | 0.404 | 0.035 | -0.140 |
| 689.5 | A | -3.243 | -2.655 | -3.268 | -0.254 | -0.485 | -1.062 |
| 705.1 | A | 1.120 | -0.491 | 0.154 | 0.093 | -0.548 | 0.384 |
| 716.7 | A | -1.318 | -1.636 | -1.472 | -0.210 | 0.300 | -1.050 |
| 748.5 | A | -1.868 | -2.559 | -0.864 | 0.550 | 1.243 | 0.900 |
| 774.7 | A | -2.063 | -0.626 | -1.486 | -0.411 | -0.984 | -0.497 |
| 871.4 | A | 3.101 | 4.084 | 2.731 | -0.327 | -1.882 | 0.620 |

## The lines of a powder

A powder sees only a tensor's mean a and its anisotropy γ, summed in squares over any partners. The activity, here for each primitive cell, is 45a² + 7γ², and the depolarisation ratio is 3γ²/(45a² + 4γ²), which is 0.75 unless the mode keeps the whole symmetry. For the strongest line, at 690 cm⁻¹ (A), a² = 9.3358 and γ² = 4.6448 Å⁴/amu, so 45a² + 7γ² = 452.62. A line's area is the activity times (ν₀ − ν)⁴ (n + 1)/ν, where ν₀ is the laser's 18,797 cm⁻¹ and n is the mode's occupation, here 0.038 at 300 K. These modes include polar ones. Light that is sent straight back makes a wave along its own path, whose field mixes those modes and moves some of their scattering to other frequencies. So the waves were found for 300 directions, and each one's scattering was shared among the modes that it is made of, with a weight of 1/(1 + (Δ/15 cm⁻¹)⁴) for its distance Δ from each. That usually lowers a polar line's activity, and mixing can raise it. The depolarisation ratios are those of the plain tensors. For this line the activity that is seen becomes 391.45. As the share of the light that is sent straight back, this line's is 156 × 10⁻⁹ per cm and steradian.

| cm⁻¹ | Symmetry | a² | γ² | Activity (Å⁴/amu) | Activity seen | Depolarisation | Area (strongest = 100) | Kinetic energy and motion |
| --- | --- | --- | --- | --- | --- | --- | --- | --- |
| 93.6 | A | 0.0387 | 0.129 | 2.65 | 2.66 | 0.17 | 15.2 | Sb 39%, Mn 30%, O 25% |
| 112.7 | A | 0.0003 | 0.148 | 1.05 | 1.05 | 0.73 | 4.3 | Mn 48%, O 26%, Sb 19% |
| 120.2 | A | 0.0119 | 0.232 | 2.16 | 2.16 | 0.48 | 7.9 | Sb 47%, O 26%, Mn 21% |
| 140.0 | A | 0.0576 | 0.100 | 3.29 | 3.36 | 0.10 | 9.4 | Mn 61%, Sb 22% |
| 151.3 | A | 0.0031 | 0.376 | 2.77 | 2.55 | 0.69 | 6.2 | Mn 61%, O 18%, Sb 17% |
| 157.0 | A | 0.0114 | 0.288 | 2.53 | 2.55 | 0.52 | 5.9 | Mn 57%, Sb 19%, O 16% |
| 166.9 | A | 0.0002 | 0.0799 | 0.569 | 0.542 | 0.73 | 1.1 | Mn 35%, Sb 31%, O 29% |
| 183.3 | A | 0.0322 | 0.183 | 2.73 | 2.75 | 0.25 | 4.9 | O 56%, Sb 25%, Mn 19% |
| 187.7 | A | 0.0219 | 0.148 | 2.02 | 2.04 | 0.28 | 3.5 | O 67%, Sb 22% |
| 196.3 | A | 0.0024 | 0.240 | 1.79 | 1.70 | 0.67 | 2.7 | Mn 57%, O 23%, Sb 19% |
| 203.1 | A | 0.0001 | 0.285 | 2.00 | 2.01 | 0.75 | 3.0 | O 41%, Sb 39% |
| 209.8 | A | 0.0001 | 1.15 | 8.08 | 8.31 | 0.75 | 11.8 | O 45%, Sb 26%, Mn 25% |
| 216.5 | A | 0.0088 | 0.214 | 1.90 | 2.68 | 0.51 | 3.6 | Sb 38%, Mn 30%, O 17% |
| 227.2 | A | 0.0138 | 0.336 | 2.97 | 4.07 | 0.51 | 5.1 | Mn 48%, O 22%, Sb 22% |
| 228.0 | A | 0.0511 | 0.759 | 7.61 | 5.12 | 0.43 | 6.3 | Mn 43%, O 30%, Sb 25% |
| 238.6 | A | 0.0716 | 1.24 | 11.9 | 10.8 | 0.45 | 12.4 | O 42%, Sb 25%, Mn 22% |
| 268.4 | A | 0.0656 | 0.0655 | 3.41 | 5.12 | 0.06 | 4.9 | O 67%, Sb 17% |
| 273.7 | A | 0.341 | 0.606 | 19.6 | 13.8 | 0.10 | 12.8 | O 59%, Mn 16%, Sb 15% |
| 281.2 | A | 0.130 | 1.38 | 15.5 | 15.0 | 0.36 | 13.3 | O 67%, Sb 17% |
| 287.5 | A | 0.0257 | 0.754 | 6.43 | 7.18 | 0.54 | 6.2 | O 64%, Sb 21% |
| 290.3 | A | 0.0888 | 0.612 | 8.28 | 10.4 | 0.28 | 8.8 | O 68%, Sb 21% |
| 299.3 | A | 0.0556 | 0.840 | 8.38 | 10.7 | 0.43 | 8.7 | O 59%, Sb 26% |
| 300.1 | A | 0.284 | 0.357 | 15.3 | 14.4 | 0.08 | 11.6 | O 55%, Mn 31% |
| 320.8 | A | 0.0180 | 1.58 | 11.8 | 10.6 | 0.66 | 7.7 | O 68% |
| 323.5 | A | 0.0243 | 2.15 | 16.1 | 12.8 | 0.67 | 9.2 | O 56%, Mn 22%, Sb 18% |
| 327.4 | A | 0.0002 | 0.864 | 6.06 | 6.19 | 0.75 | 4.4 | O 48%, Mn 24%, V 17% |
| 340.9 | A | 0.490 | 0.122 | 22.9 | 17.1 | 0.02 | 11.4 | O 78% |
| 356.1 | A | 0.0123 | 0.854 | 6.53 | 9.34 | 0.65 | 5.8 | O 83% |
| 363.0 | A | 0.431 | 0.263 | 21.2 | 20.3 | 0.04 | 12.3 | O 71% |
| 385.3 | A | 0.0469 | 5.46 | 40.3 | 29.1 | 0.68 | 16.2 | O 80% |
| 392.0 | A | 0.361 | 1.92 | 29.7 | 24.9 | 0.24 | 13.6 | O 83% |
| 406.8 | A | 0.0002 | 1.96 | 13.8 | 13.6 | 0.75 | 7.0 | O 57%, V 33% |
| 410.2 | A | 0.0002 | 2.40 | 16.8 | 13.7 | 0.75 | 7.0 | O 76% |
| 438.7 | A | 0.748 | 3.61 | 58.9 | 46.6 | 0.23 | 21.7 | O 70%, V 22% |
| 443.3 | A | 0.0059 | 1.07 | 7.77 | 16.5 | 0.71 | 7.6 | O 93% |
| 455.1 | A | 0.774 | 2.12 | 49.7 | 38.6 | 0.15 | 17.1 | O 89% |
| 473.1 | A | 0.632 | 0.917 | 34.9 | 31.2 | 0.09 | 13.1 | O 90% |
| 487.8 | A | 0.136 | 1.71 | 18.1 | 13.7 | 0.40 | 5.5 | O 87% |
| 506.7 | A | 0.202 | 1.34 | 18.5 | 13.4 | 0.28 | 5.1 | O 90% |
| 520.0 | A | 1.87 | 0.923 | 90.5 | 72.4 | 0.03 | 26.7 | O 95% |
| 525.2 | A | 0.0662 | 0.729 | 8.08 | 27.4 | 0.37 | 10.0 | O 92% |
| 532.9 | A | 0.0941 | 1.48 | 14.6 | 41.6 | 0.44 | 14.9 | O 90% |
| 536.9 | A | 0.631 | 2.15 | 43.4 | 55.8 | 0.17 | 19.7 | O 90% |
| 546.1 | A | 3.68 | 0.876 | 172 | 82.7 | 0.02 | 28.6 | O 92% |
| 572.7 | A | 0.592 | 3.41 | 50.5 | 81.1 | 0.25 | 26.3 | O 91% |
| 579.6 | A | 3.55 | 6.51 | 205 | 142 | 0.11 | 45.5 | O 94% |
| 602.8 | A | 0.899 | 0.504 | 44.0 | 38.2 | 0.04 | 11.6 | O 94% |
| 619.9 | A | 0.819 | 2.56 | 54.8 | 46.2 | 0.16 | 13.5 | O 95% |
| 632.3 | A | 0.217 | 1.61 | 21.0 | 25.5 | 0.30 | 7.3 | O 91% |
| 647.8 | A | 0.781 | 0.697 | 40.0 | 25.2 | 0.06 | 7.0 | O 90% |
| 672.1 | A | 1.00 | 1.59 | 56.2 | 44.2 | 0.09 | 11.7 | O 94% |
| 689.5 | A | 9.34 | 4.64 | 453 | 391 | 0.03 | 100.0 | O 98% |
| 705.1 | A | 0.0680 | 3.34 | 26.4 | 32.5 | 0.61 | 8.1 | O 96% |
| 716.7 | A | 2.18 | 3.78 | 124 | 127 | 0.10 | 30.8 | O 97% |
| 748.5 | A | 3.11 | 10.2 | 211 | 118 | 0.17 | 27.2 | O 94% |
| 774.7 | A | 1.94 | 5.72 | 127 | 114 | 0.16 | 25.2 | O 95% |
| 871.4 | A | 10.9 | 13.6 | 587 | 348 | 0.07 | 66.0 | O 82%, V 17%; stretches V–O |

The Raman tensors are static ones, which hold for a laser well below the crystal's electronic transitions. On its k-mesh, r²SCAN+rVV10+U gives a gap of 1.54 eV and a smallest direct gap of 1.56 eV. The HSE06 run for the field gives a gap of 2.35 eV on its own mesh. The laser's 2.33 eV lies within the range of these gaps, so the light may be absorbed, and the scattering may be resonant or nearly so.

These gaps are only a guide to where absorption starts, since semilocal functionals tend to make gaps too small, a k-mesh can miss the band edges, and excitons are left out. The modes' frequencies and symmetries don't depend on the laser, but the strengths are those of scattering far from resonance, and a spectrum measured with this laser may have different ones.

A band gap doesn't give the energies of any transitions within the d shell of Mn and the d shell of V, which can lie below it. One near the laser's energy could change the lines' strengths.

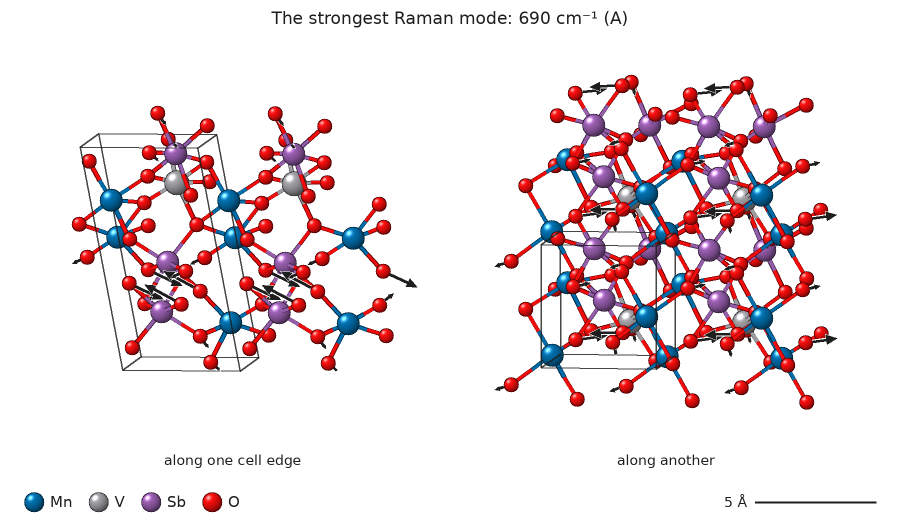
The strongest Raman mode of polymorph F3 of Mn3VSb3O13, at 690 cm⁻¹ (A). Its kinetic energy and motion: O 98%. The arrows give the atoms' displacements, much enlarged and seen along two edges of the cell. Those under 15% of the largest are left out.

With each line a Lorentzian of 6 cm⁻¹, an assumed width, the spectrum's peaks are as follows, in % of the tallest.

| cm⁻¹ | Height |
| --- | --- |
| 94 | 15.3 |
| 113 | 6.0 |
| 120 | 9.0 |
| 140 | 10.3 |
| 152 | 8.4 |
| 157 | 7.9 |
| 166 | 2.5 |
| 184 | 6.8 |
| 187 | 6.1 |
| 196 | 4.8 |
| 210 | 13.6 |
| 216 | 7.2 |
| 228 | 12.9 |
| 238 | 13.8 |
| 274 | 16.9 |
| 281 | 18.0 |
| 290 | 16.4 |
| 300 | 22.1 |
| 323 | 16.5 |
| 341 | 12.8 |
| 356 | 9.0 |
| 363 | 14.2 |
| 386 | 19.2 |
| 392 | 17.2 |
| 408 | 11.9 |
| 439 | 24.8 |
| 455 | 18.8 |
| 473 | 14.4 |
| 488 | 7.1 |
| 507 | 7.8 |
| 520 | 31.4 |
| 536 | 29.9 |
| 546 | 32.4 |
| 573 | 34.6 |
| 580 | 50.2 |
| 603 | 13.4 |
| 620 | 15.0 |
| 632 | 9.1 |
| 648 | 8.4 |
| 672 | 15.0 |
| 690 | 100.0 |
| 705 | 13.9 |
| 717 | 32.6 |
| 748 | 27.9 |
| 775 | 25.6 |
| 871 | 65.2 |

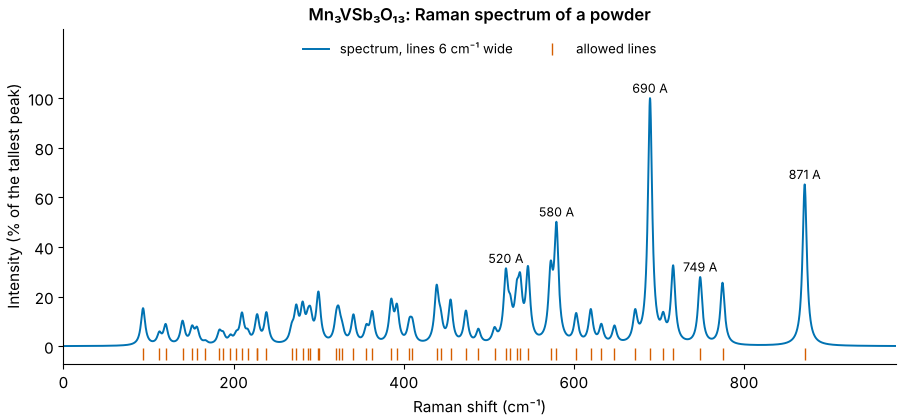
The Stokes Raman spectrum of a powder of polymorph F3 of Mn3VSb3O13, for a laser at 532 nm and 300 K, with resonance left out, with an assumed width of 6 cm⁻¹. The ticks mark every real line that symmetry allows.

## Error bars

Strong modes were repeated from a mesh of 5×4×3, which returned:

| cm⁻¹ | Symmetry | Q | At +Q | At −Q |
| --- | --- | --- | --- | --- |
| 871.4 | A | 0.1377 | 4.361270 4.223494 4.270313 0.082516 -0.127429 0.013760 | 4.313827 4.162289 4.229853 0.087447 -0.099823 0.004050 |
| 410.2 | A | 0.2598 | 4.341006 4.191059 4.246438 0.084429 -0.101456 0.010326 | 4.332195 4.194958 4.252771 0.085761 -0.124575 0.006037 |

For the mode at 871 cm⁻¹ (A), the tensor above, which is averaged over the symmetry, has a summed square of 41.82 Å⁴/amu. Times (8πQ/V)², with V = 236.74 Å³, that is 0.00893 for the change in ε∞. The repeat gives 0.009396, which differs by 6%, rounded up. For the mode at 410 cm⁻¹ (A), the tensor above, which is averaged over the symmetry, has a summed square of 1.6 Å⁴/amu. Times (8πQ/V)², with V = 236.74 Å³, that is 0.001217 for the change in ε∞. The repeat gives 0.001242, which differs by 3%, rounded up. The areas are uncertain by about as much.

The error bars are numerical, and rounded up. They leave out the functional's own error, which is usually the larger, and all effects of temperature.

```
Our DFT code, HSE06 with spin, ε∞ of a frozen mode: 20 atoms (P1 at rest), 3×3×2 k-points, 500 eV, 74 s (median of 114 runs) on one NVIDIA H100 GPU
Our DFT code, HSE06 with spin, ε∞ of a frozen mode, from a finer mesh: 20 atoms (P1 at rest), 5×4×3 k-points, 500 eV, 3.5 min (median of 4 runs) on one NVIDIA H100 GPU
```

## Limits

The polarisability is the static one. Widths are assumed, and overtones and longitudinal lines are left out.
